# Thermoelectric transport: NaZn6Cu6Ag5I24, polymorph F1

The bands are VASP's, in r²SCAN, with a Hubbard U where the polymorph has one.

The nominal charges in NaZn6Cu6Ag5I24 are Na +1, Zn +2, Cu +1, Ag +1 and I -1.

## Thermoelectric transport in NaZn6Cu6Ag5I24 (F1)

The values are means over the orderings F1-1 (15%), F1-45 (31%) and F1-218 (26%), by the shares that they stand for at 300 K. The other 27% of the polymorph is left out, and may differ. Each is treated as a perfect crystal, so the scattering by disorder among them is left out. The bands, and any rates of scattering, are those of the calculation of the carriers.

## Ordering F1-1

### From the bands alone

The Seebeck coefficient S is the mean entropy that a carrier takes with it, over its charge. It depends on how the time between collisions changes with energy, and not on its size, so with few carriers, all of one kind, the bands nearly settle it. Rigid bands are filled to each doping. Two simple models show how much it hangs on the scattering: one time for all carriers, and a rate in proportion to the density of states, as sound waves give. σ/τ is the conductivity for each second of that one time. A mean S is tr(σS)/tr σ, in which each direction counts by its conductivity, so off-diagonal terms can put it outside the three entries shown. The second model's rate can turn the sign of S, which is that model's doing and no prediction. Where heat excites about as many carriers as the doping gives, electrons and holes cancel in S, which then hangs on the gap and on the ratio of their times.

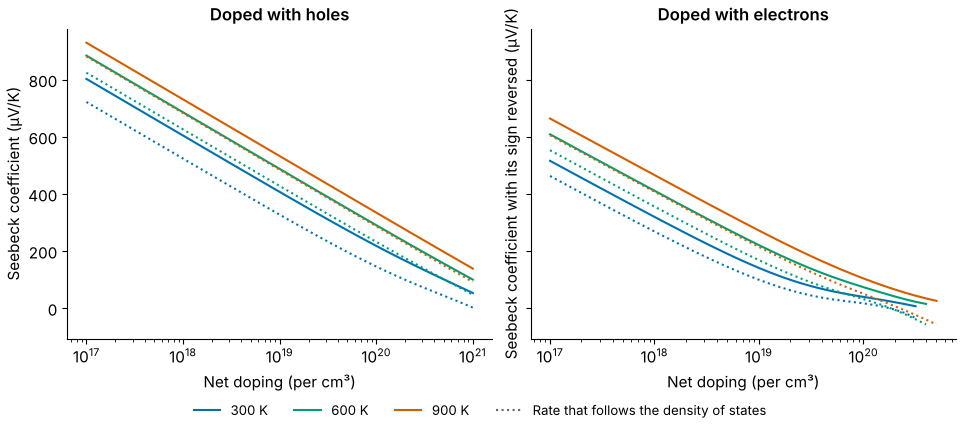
The Seebeck coefficient of ordering F1-1 of NaZn6Cu6Ag5I24 (F1) from its bands alone, for grains side by side. Solid lines give every carrier the same time between collisions, and dotted ones a rate of scattering in proportion to the density of states.

With holes, BoltzTraP2's sums give the following, with S in μV/K:

| T (K) | Net doping per cm³ | Fermi level into the band (eV) | S xx | S yy | S zz | Mean S | Mean S in the second model | σ/τ (S/(m s)) |
| --- | --- | --- | --- | --- | --- | --- | --- | --- |
| 300 | 10¹⁷ | −0.176 | +812 | +824 | +791 | +803 | +722 | 1.38×10¹⁵ |
| 300 | 3×10¹⁷ | −0.148 | +718 | +729 | +697 | +708 | +627 | 4.15×10¹⁵ |
| 300 | 10¹⁸ | −0.117 | +614 | +625 | +593 | +604 | +524 | 1.38×10¹⁶ |
| 300 | 3×10¹⁸ | −0.088 | +520 | +531 | +498 | +510 | +429 | 4.14×10¹⁶ |
| 300 | 10¹⁹ | −0.056 | +417 | +427 | +395 | +407 | +327 | 1.37×10¹⁷ |
| 300 | 3×10¹⁹ | −0.027 | +325 | +334 | +302 | +315 | +237 | 4.06×10¹⁷ |
| 300 | 10²⁰ | +0.009 | +229 | +234 | +202 | +218 | +146 | 1.30×10¹⁸ |
| 300 | 3×10²⁰ | +0.049 | +149 | +146 | +116 | +136 | +74 | 3.49×10¹⁸ |
| 300 | 10²¹ | +0.110 | +61 | +53 | +40 | +53 | +2 | 8.17×10¹⁸ |
| 600 | 10¹⁷ | −0.427 | +890 | +890 | +875 | +884 | +824 | 7.87×10¹⁴ |
| 600 | 3×10¹⁷ | −0.371 | +795 | +795 | +780 | +790 | +730 | 2.36×10¹⁵ |
| 600 | 10¹⁸ | −0.308 | +691 | +691 | +677 | +686 | +626 | 7.87×10¹⁵ |
| 600 | 3×10¹⁸ | −0.251 | +597 | +597 | +582 | +591 | +531 | 2.36×10¹⁶ |
| 600 | 10¹⁹ | −0.189 | +493 | +493 | +478 | +488 | +428 | 7.83×10¹⁶ |
| 600 | 3×10¹⁹ | −0.132 | +399 | +398 | +384 | +393 | +334 | 2.33×10¹⁷ |
| 600 | 10²⁰ | −0.067 | +296 | +295 | +282 | +291 | +232 | 7.52×10¹⁷ |
| 600 | 3×10²⁰ | −0.005 | +203 | +201 | +191 | +198 | +142 | 2.07×10¹⁸ |
| 600 | 10²¹ | +0.075 | +101 | +99 | +100 | +100 | +47 | 5.21×10¹⁸ |
| 900 | 10¹⁷ | −0.710 | +930 | +930 | +929 | +929 | +881 | 4.50×10¹⁴ |
| 900 | 3×10¹⁷ | −0.625 | +835 | +836 | +834 | +835 | +787 | 1.35×10¹⁵ |
| 900 | 10¹⁸ | −0.531 | +732 | +732 | +731 | +731 | +683 | 4.49×10¹⁵ |
| 900 | 3×10¹⁸ | −0.446 | +637 | +637 | +636 | +636 | +588 | 1.35×10¹⁶ |
| 900 | 10¹⁹ | −0.353 | +533 | +533 | +532 | +533 | +485 | 4.48×10¹⁶ |
| 900 | 3×10¹⁹ | −0.267 | +439 | +439 | +438 | +438 | +390 | 1.34×10¹⁷ |
| 900 | 10²⁰ | −0.172 | +335 | +335 | +335 | +334 | +287 | 4.36×10¹⁷ |
| 900 | 3×10²⁰ | −0.084 | +240 | +241 | +242 | +240 | +193 | 1.23×10¹⁸ |
| 900 | 10²¹ | +0.021 | +137 | +137 | +144 | +139 | +92 | 3.34×10¹⁸ |

With four different tenths of the k-points left out of the fit, the mean S at 300 K and 10¹⁹ holes per cm³ is +406.6, +406.4, +403.6 and +406.5.

With electrons, BoltzTraP2's sums give the following, with S in μV/K:

| T (K) | Net doping per cm³ | Fermi level into the band (eV) | S xx | S yy | S zz | Mean S | Mean S in the second model | σ/τ (S/(m s)) |
| --- | --- | --- | --- | --- | --- | --- | --- | --- |
| 300 | 10¹⁷ | −0.090 | −515 | −516 | −516 | −516 | −463 | 1.05×10¹⁶ |
| 300 | 3×10¹⁷ | −0.061 | −421 | −422 | −422 | −422 | −369 | 3.15×10¹⁶ |
| 300 | 10¹⁸ | −0.028 | −319 | −320 | −320 | −320 | −268 | 1.05×10¹⁷ |
| 300 | 3×10¹⁸ | +0.005 | −229 | −230 | −230 | −230 | −182 | 3.12×10¹⁷ |
| 300 | 10¹⁹ | +0.054 | −140 | −142 | −140 | −141 | −99 | 1.01×10¹⁸ |
| 300 | 3×10¹⁹ | +0.125 | −79 | −81 | −78 | −79 | −46 | 2.85×10¹⁸ |
| 300 | 10²⁰ | +0.264 | −39 | −38 | −41 | −40 | −17 | 8.28×10¹⁸ |
| 300 | 3×10²⁰ | +0.473 | −14 | −10 | −1 | −8 | +30 | 1.66×10¹⁹ |
| 600 | 10¹⁷ | −0.238 | −608 | −610 | −608 | −609 | −553 | 9.70×10¹⁵ |
| 600 | 3×10¹⁷ | −0.181 | −514 | −515 | −514 | −514 | −458 | 2.91×10¹⁶ |
| 600 | 10¹⁸ | −0.117 | −410 | −412 | −411 | −411 | −356 | 9.68×10¹⁶ |
| 600 | 3×10¹⁸ | −0.057 | −318 | −320 | −318 | −318 | −264 | 2.89×10¹⁷ |
| 600 | 10¹⁹ | +0.017 | −220 | −222 | −220 | −221 | −168 | 9.45×10¹⁷ |
| 600 | 3×10¹⁹ | +0.104 | −141 | −142 | −141 | −141 | −93 | 2.70×10¹⁸ |
| 600 | 10²⁰ | +0.251 | −74 | −72 | −74 | −74 | −32 | 7.86×10¹⁸ |
| 600 | 3×10²⁰ | +0.443 | −33 | −24 | −14 | −24 | +35 | 1.51×10¹⁹ |
| 900 | 10¹⁷ | −0.411 | −665 | −664 | −663 | −664 | −605 | 8.71×10¹⁵ |
| 900 | 3×10¹⁷ | −0.325 | −570 | −570 | −569 | −569 | −511 | 2.61×10¹⁶ |
| 900 | 10¹⁸ | −0.231 | −467 | −466 | −465 | −466 | −407 | 8.69×10¹⁶ |
| 900 | 3×10¹⁸ | −0.143 | −373 | −373 | −371 | −372 | −314 | 2.59×10¹⁷ |
| 900 | 10¹⁹ | −0.042 | −273 | −272 | −271 | −272 | −214 | 8.50×10¹⁷ |
| 900 | 3×10¹⁹ | +0.066 | −187 | −185 | −185 | −186 | −130 | 2.43×10¹⁸ |
| 900 | 10²⁰ | +0.220 | −108 | −103 | −102 | −104 | −50 | 6.87×10¹⁸ |
| 900 | 3×10²⁰ | +0.396 | −55 | −44 | −37 | −46 | +20 | 1.30×10¹⁹ |

With four different tenths of the k-points left out of the fit, the mean S at 300 K and 10¹⁹ electrons per cm³ is −141.6, −141.6, −142.2 and −142.2.

## Ordering F1-45

### From the bands alone

The Seebeck coefficient S is the mean entropy that a carrier takes with it, over its charge. It depends on how the time between collisions changes with energy, and not on its size, so with few carriers, all of one kind, the bands nearly settle it. Rigid bands are filled to each doping. Two simple models show how much it hangs on the scattering: one time for all carriers, and a rate in proportion to the density of states, as sound waves give. σ/τ is the conductivity for each second of that one time. A mean S is tr(σS)/tr σ, in which each direction counts by its conductivity, so off-diagonal terms can put it outside the three entries shown. The second model's rate can turn the sign of S, which is that model's doing and no prediction. Where heat excites about as many carriers as the doping gives, electrons and holes cancel in S, which then hangs on the gap and on the ratio of their times.

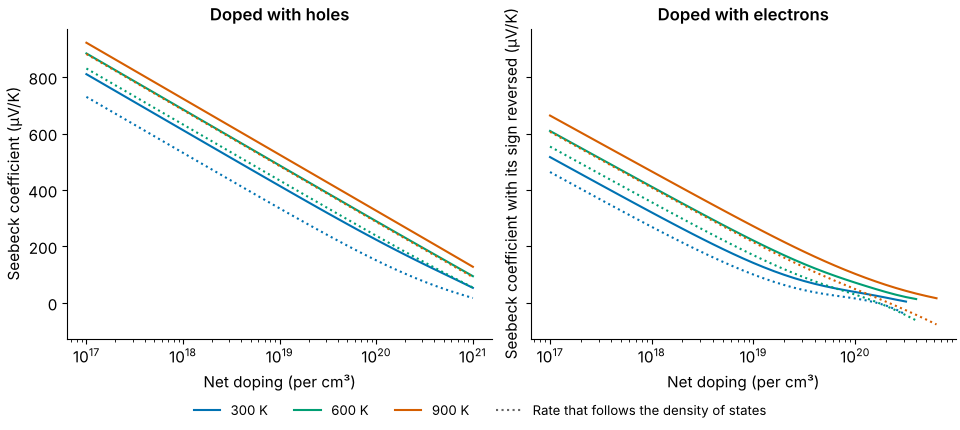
The Seebeck coefficient of ordering F1-45 of NaZn6Cu6Ag5I24 (F1) from its bands alone, for grains side by side. Solid lines give every carrier the same time between collisions, and dotted ones a rate of scattering in proportion to the density of states.

With holes, BoltzTraP2's sums give the following, with S in μV/K:

| T (K) | Net doping per cm³ | Fermi level into the band (eV) | S xx | S yy | S zz | Mean S | Mean S in the second model | σ/τ (S/(m s)) |
| --- | --- | --- | --- | --- | --- | --- | --- | --- |
| 300 | 10¹⁷ | −0.181 | +815 | +826 | +801 | +810 | +730 | 1.08×10¹⁵ |
| 300 | 3×10¹⁷ | −0.153 | +720 | +731 | +707 | +716 | +635 | 3.23×10¹⁵ |
| 300 | 10¹⁸ | −0.122 | +617 | +628 | +603 | +612 | +532 | 1.08×10¹⁶ |
| 300 | 3×10¹⁸ | −0.093 | +522 | +533 | +509 | +518 | +437 | 3.22×10¹⁶ |
| 300 | 10¹⁹ | −0.062 | +419 | +430 | +405 | +414 | +335 | 1.07×10¹⁷ |
| 300 | 3×10¹⁹ | −0.032 | +327 | +336 | +312 | +322 | +244 | 3.15×10¹⁷ |
| 300 | 10²⁰ | +0.003 | +230 | +235 | +213 | +224 | +151 | 9.96×10¹⁷ |
| 300 | 3×10²⁰ | +0.041 | +147 | +147 | +129 | +140 | +78 | 2.62×10¹⁸ |
| 300 | 10²¹ | +0.098 | +54 | +58 | +48 | +53 | +17 | 6.01×10¹⁸ |
| 600 | 10¹⁷ | −0.434 | +885 | +888 | +883 | +884 | +830 | 6.05×10¹⁴ |
| 600 | 3×10¹⁷ | −0.377 | +790 | +793 | +788 | +789 | +736 | 1.82×10¹⁵ |
| 600 | 10¹⁸ | −0.314 | +687 | +689 | +684 | +685 | +632 | 6.05×10¹⁵ |
| 600 | 3×10¹⁸ | −0.258 | +592 | +594 | +590 | +591 | +537 | 1.81×10¹⁶ |
| 600 | 10¹⁹ | −0.195 | +488 | +491 | +486 | +487 | +434 | 6.03×10¹⁶ |
| 600 | 3×10¹⁹ | −0.138 | +394 | +396 | +392 | +393 | +340 | 1.79×10¹⁷ |
| 600 | 10²⁰ | −0.073 | +290 | +292 | +289 | +289 | +238 | 5.79×10¹⁷ |
| 600 | 3×10²⁰ | −0.011 | +196 | +198 | +197 | +196 | +148 | 1.60×10¹⁸ |
| 600 | 10²¹ | +0.070 | +92 | +93 | +103 | +95 | +54 | 4.03×10¹⁸ |
| 900 | 10¹⁷ | −0.711 | +921 | +920 | +928 | +922 | +881 | 3.67×10¹⁴ |
| 900 | 3×10¹⁷ | −0.626 | +826 | +826 | +833 | +827 | +787 | 1.10×10¹⁵ |
| 900 | 10¹⁸ | −0.533 | +722 | +722 | +729 | +723 | +683 | 3.66×10¹⁵ |
| 900 | 3×10¹⁸ | −0.447 | +628 | +627 | +635 | +629 | +588 | 1.10×10¹⁶ |
| 900 | 10¹⁹ | −0.354 | +524 | +524 | +531 | +525 | +485 | 3.65×10¹⁶ |
| 900 | 3×10¹⁹ | −0.268 | +429 | +429 | +436 | +430 | +390 | 1.09×10¹⁷ |
| 900 | 10²⁰ | −0.173 | +325 | +325 | +333 | +327 | +287 | 3.55×10¹⁷ |
| 900 | 3×10²⁰ | −0.084 | +230 | +230 | +240 | +232 | +193 | 1.00×10¹⁸ |
| 900 | 10²¹ | +0.023 | +125 | +123 | +140 | +128 | +91 | 2.70×10¹⁸ |

With four different tenths of the k-points left out of the fit, the mean S at 300 K and 10¹⁹ holes per cm³ is +413.9, +413.7, +413.2 and +414.1.

With electrons, BoltzTraP2's sums give the following, with S in μV/K:

| T (K) | Net doping per cm³ | Fermi level into the band (eV) | S xx | S yy | S zz | Mean S | Mean S in the second model | σ/τ (S/(m s)) |
| --- | --- | --- | --- | --- | --- | --- | --- | --- |
| 300 | 10¹⁷ | −0.091 | −516 | −517 | −517 | −517 | −464 | 1.05×10¹⁶ |
| 300 | 3×10¹⁷ | −0.062 | −422 | −423 | −422 | −422 | −370 | 3.13×10¹⁶ |
| 300 | 10¹⁸ | −0.029 | −320 | −321 | −320 | −320 | −269 | 1.04×10¹⁷ |
| 300 | 3×10¹⁸ | +0.005 | −230 | −231 | −230 | −230 | −183 | 3.10×10¹⁷ |
| 300 | 10¹⁹ | +0.053 | −141 | −143 | −141 | −142 | −100 | 1.01×10¹⁸ |
| 300 | 3×10¹⁹ | +0.124 | −79 | −81 | −79 | −80 | −47 | 2.85×10¹⁸ |
| 300 | 10²⁰ | +0.264 | −38 | −38 | −41 | −39 | −16 | 8.29×10¹⁸ |
| 300 | 3×10²⁰ | +0.469 | −10 | −8 | −1 | −6 | +37 | 1.57×10¹⁹ |
| 600 | 10¹⁷ | −0.238 | −608 | −610 | −609 | −609 | −554 | 9.69×10¹⁵ |
| 600 | 3×10¹⁷ | −0.181 | −514 | −516 | −514 | −515 | −459 | 2.91×10¹⁶ |
| 600 | 10¹⁸ | −0.118 | −410 | −413 | −411 | −411 | −357 | 9.67×10¹⁶ |
| 600 | 3×10¹⁸ | −0.057 | −318 | −320 | −318 | −319 | −265 | 2.88×10¹⁷ |
| 600 | 10¹⁹ | +0.016 | −220 | −222 | −221 | −221 | −169 | 9.45×10¹⁷ |
| 600 | 3×10¹⁹ | +0.104 | −140 | −142 | −141 | −141 | −93 | 2.70×10¹⁸ |
| 600 | 10²⁰ | +0.251 | −72 | −71 | −73 | −72 | −30 | 7.79×10¹⁸ |
| 600 | 3×10²⁰ | +0.434 | −28 | −22 | −16 | −22 | +40 | 1.42×10¹⁹ |
| 900 | 10¹⁷ | −0.412 | −663 | −664 | −664 | −664 | −606 | 8.62×10¹⁵ |
| 900 | 3×10¹⁷ | −0.326 | −569 | −570 | −569 | −569 | −511 | 2.58×10¹⁶ |
| 900 | 10¹⁸ | −0.232 | −465 | −466 | −466 | −466 | −408 | 8.60×10¹⁶ |
| 900 | 3×10¹⁸ | −0.144 | −372 | −372 | −372 | −372 | −315 | 2.57×10¹⁷ |
| 900 | 10¹⁹ | −0.043 | −271 | −272 | −272 | −271 | −215 | 8.40×10¹⁷ |
| 900 | 3×10¹⁹ | +0.064 | −185 | −185 | −185 | −185 | −130 | 2.39×10¹⁸ |
| 900 | 10²⁰ | +0.216 | −105 | −102 | −103 | −103 | −49 | 6.66×10¹⁸ |
| 900 | 3×10²⁰ | +0.384 | −51 | −44 | −40 | −45 | +23 | 1.22×10¹⁹ |

With four different tenths of the k-points left out of the fit, the mean S at 300 K and 10¹⁹ electrons per cm³ is −142.2, −142.4, −142.9 and −142.9.

## Ordering F1-218

### From the bands alone

The Seebeck coefficient S is the mean entropy that a carrier takes with it, over its charge. It depends on how the time between collisions changes with energy, and not on its size, so with few carriers, all of one kind, the bands nearly settle it. Rigid bands are filled to each doping. Two simple models show how much it hangs on the scattering: one time for all carriers, and a rate in proportion to the density of states, as sound waves give. σ/τ is the conductivity for each second of that one time. A mean S is tr(σS)/tr σ, in which each direction counts by its conductivity, so off-diagonal terms can put it outside the three entries shown. The second model's rate can turn the sign of S, which is that model's doing and no prediction. Where heat excites about as many carriers as the doping gives, electrons and holes cancel in S, which then hangs on the gap and on the ratio of their times.

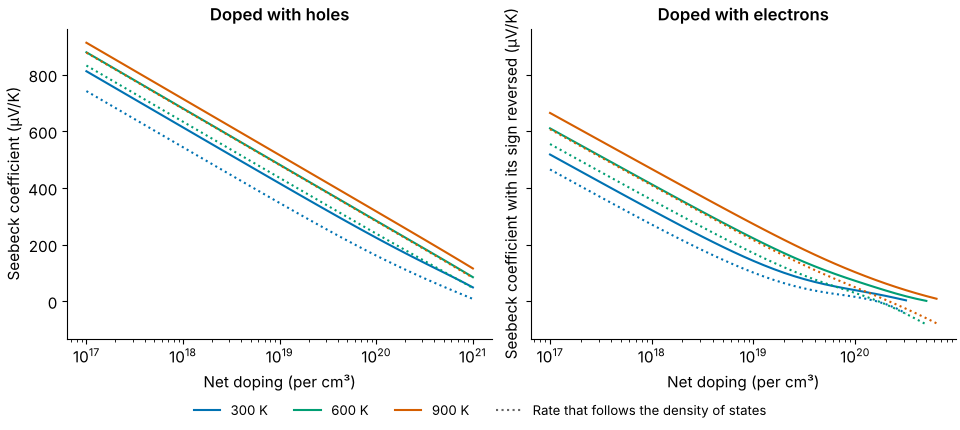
The Seebeck coefficient of ordering F1-218 of NaZn6Cu6Ag5I24 (F1) from its bands alone, for grains side by side. Solid lines give every carrier the same time between collisions, and dotted ones a rate of scattering in proportion to the density of states.

With holes, BoltzTraP2's sums give the following, with S in μV/K:

| T (K) | Net doping per cm³ | Fermi level into the band (eV) | S xx | S yy | S zz | Mean S | Mean S in the second model | σ/τ (S/(m s)) |
| --- | --- | --- | --- | --- | --- | --- | --- | --- |
| 300 | 10¹⁷ | −0.184 | +818 | +812 | +839 | +812 | +742 | 1.06×10¹⁵ |
| 300 | 3×10¹⁷ | −0.155 | +723 | +718 | +744 | +717 | +647 | 3.19×10¹⁵ |
| 300 | 10¹⁸ | −0.124 | +619 | +614 | +641 | +614 | +544 | 1.06×10¹⁶ |
| 300 | 3×10¹⁸ | −0.096 | +525 | +520 | +546 | +519 | +449 | 3.18×10¹⁶ |
| 300 | 10¹⁹ | −0.064 | +422 | +416 | +443 | +416 | +347 | 1.05×10¹⁷ |
| 300 | 3×10¹⁹ | −0.035 | +328 | +323 | +349 | +323 | +255 | 3.12×10¹⁷ |
| 300 | 10²⁰ | 0.000 | +228 | +224 | +248 | +224 | +161 | 9.91×10¹⁷ |
| 300 | 3×10²⁰ | +0.039 | +143 | +139 | +157 | +139 | +84 | 2.64×10¹⁸ |
| 300 | 10²¹ | +0.098 | +53 | +47 | +57 | +49 | +8 | 6.13×10¹⁸ |
| 600 | 10¹⁷ | −0.435 | +883 | +876 | +895 | +879 | +832 | 6.03×10¹⁴ |
| 600 | 3×10¹⁷ | −0.378 | +788 | +781 | +801 | +784 | +737 | 1.81×10¹⁵ |
| 600 | 10¹⁸ | −0.316 | +684 | +678 | +697 | +680 | +634 | 6.03×10¹⁵ |
| 600 | 3×10¹⁸ | −0.259 | +590 | +583 | +602 | +586 | +539 | 1.81×10¹⁶ |
| 600 | 10¹⁹ | −0.197 | +486 | +479 | +499 | +482 | +436 | 6.00×10¹⁶ |
| 600 | 3×10¹⁹ | −0.139 | +391 | +385 | +404 | +388 | +341 | 1.79×10¹⁷ |
| 600 | 10²⁰ | −0.075 | +288 | +281 | +300 | +284 | +239 | 5.77×10¹⁷ |
| 600 | 3×10²⁰ | −0.012 | +194 | +186 | +205 | +190 | +147 | 1.58×10¹⁸ |
| 600 | 10²¹ | +0.069 | +89 | +79 | +100 | +85 | +47 | 3.92×10¹⁸ |
| 900 | 10¹⁷ | −0.711 | +916 | +908 | +928 | +913 | +878 | 3.65×10¹⁴ |
| 900 | 3×10¹⁷ | −0.626 | +822 | +813 | +833 | +818 | +783 | 1.09×10¹⁵ |
| 900 | 10¹⁸ | −0.532 | +718 | +709 | +730 | +714 | +679 | 3.64×10¹⁵ |
| 900 | 3×10¹⁸ | −0.447 | +623 | +615 | +635 | +620 | +584 | 1.09×10¹⁶ |
| 900 | 10¹⁹ | −0.353 | +520 | +511 | +531 | +516 | +481 | 3.63×10¹⁶ |
| 900 | 3×10¹⁹ | −0.268 | +425 | +416 | +436 | +421 | +386 | 1.08×10¹⁷ |
| 900 | 10²⁰ | −0.173 | +321 | +312 | +332 | +317 | +282 | 3.52×10¹⁷ |
| 900 | 3×10²⁰ | −0.083 | +226 | +216 | +237 | +222 | +188 | 9.88×10¹⁷ |
| 900 | 10²¹ | +0.025 | +120 | +109 | +132 | +116 | +83 | 2.61×10¹⁸ |

With four different tenths of the k-points left out of the fit, the mean S at 300 K and 10¹⁹ holes per cm³ is +416.8, +416.7, +414.9 and +415.5.

With electrons, BoltzTraP2's sums give the following, with S in μV/K:

| T (K) | Net doping per cm³ | Fermi level into the band (eV) | S xx | S yy | S zz | Mean S | Mean S in the second model | σ/τ (S/(m s)) |
| --- | --- | --- | --- | --- | --- | --- | --- | --- |
| 300 | 10¹⁷ | −0.091 | −517 | −519 | −518 | −518 | −465 | 1.03×10¹⁶ |
| 300 | 3×10¹⁷ | −0.062 | −423 | −424 | −424 | −424 | −372 | 3.10×10¹⁶ |
| 300 | 10¹⁸ | −0.029 | −321 | −322 | −322 | −322 | −271 | 1.03×10¹⁷ |
| 300 | 3×10¹⁸ | +0.004 | −231 | −232 | −232 | −232 | −184 | 3.07×10¹⁷ |
| 300 | 10¹⁹ | +0.052 | −142 | −144 | −142 | −142 | −101 | 9.99×10¹⁷ |
| 300 | 3×10¹⁹ | +0.123 | −80 | −82 | −79 | −80 | −47 | 2.82×10¹⁸ |
| 300 | 10²⁰ | +0.261 | −38 | −38 | −41 | −39 | −16 | 8.15×10¹⁸ |
| 300 | 3×10²⁰ | +0.460 | −6 | −7 | −2 | −5 | +38 | 1.52×10¹⁹ |
| 600 | 10¹⁷ | −0.239 | −609 | −612 | −610 | −610 | −555 | 9.55×10¹⁵ |
| 600 | 3×10¹⁷ | −0.182 | −515 | −517 | −516 | −516 | −461 | 2.86×10¹⁶ |
| 600 | 10¹⁸ | −0.119 | −412 | −414 | −413 | −413 | −358 | 9.53×10¹⁶ |
| 600 | 3×10¹⁸ | −0.058 | −319 | −321 | −320 | −320 | −266 | 2.84×10¹⁷ |
| 600 | 10¹⁹ | +0.015 | −221 | −223 | −222 | −222 | −170 | 9.31×10¹⁷ |
| 600 | 3×10¹⁹ | +0.102 | −141 | −143 | −142 | −142 | −94 | 2.66×10¹⁸ |
| 600 | 10²⁰ | +0.246 | −71 | −71 | −75 | −72 | −29 | 7.62×10¹⁸ |
| 600 | 3×10²⁰ | +0.424 | −21 | −22 | −16 | −20 | +40 | 1.37×10¹⁹ |
| 900 | 10¹⁷ | −0.414 | −664 | −665 | −665 | −665 | −607 | 8.42×10¹⁵ |
| 900 | 3×10¹⁷ | −0.328 | −569 | −571 | −571 | −570 | −513 | 2.52×10¹⁶ |
| 900 | 10¹⁸ | −0.234 | −466 | −467 | −467 | −467 | −409 | 8.40×10¹⁶ |
| 900 | 3×10¹⁸ | −0.146 | −372 | −374 | −374 | −373 | −316 | 2.51×10¹⁷ |
| 900 | 10¹⁹ | −0.045 | −271 | −273 | −273 | −272 | −216 | 8.20×10¹⁷ |
| 900 | 3×10¹⁹ | +0.061 | −185 | −186 | −187 | −186 | −131 | 2.33×10¹⁸ |
| 900 | 10²⁰ | +0.210 | −102 | −102 | −104 | −103 | −49 | 6.44×10¹⁸ |
| 900 | 3×10²⁰ | +0.375 | −43 | −43 | −39 | −42 | +23 | 1.16×10¹⁹ |

With four different tenths of the k-points left out of the fit, the mean S at 300 K and 10¹⁹ electrons per cm³ is −143.2, −143.3, −144.3 and −144.2.

### Limits

The error bar on a Seebeck coefficient from the bands alone is its largest change when a tenth of the k-points is left out of the fit. That covers the sampling alone, and not the functional or the model. Spin–orbit coupling is left out of F1-1, F1-45 and F1-218, though heavy elements make up much of a band edge in the run that relaxed the cell, so that side's mass is uncertain. No power factor of F1-1 is given. It would need the static permittivity and the elastic constants of this cell from DFT. The bands are taken as rigid, and as they are at 0 K. Whether the crystal can be doped so far, or survives these temperatures, isn't decided here.
